# Phonon polaritons: KLuBr4, polymorph S2

The nominal charges in KLuBr4 are K +1, Lu +3 and Br -1.

The modes are from r²SCAN+rVV10, and the response to a field from r²SCAN, in our DFT code.

Light and a polar vibration of the same frequency mix into a phonon polariton. Its wave vector is k = 2πν√ε(ν), where ε(ν) is ε∞ plus each mode's S/(ν₀² − ν²). The strengths S follow from the Born charges and the modes, and are printed in the log of the infrared spectrum.

With ε∞ of 2.960, 3.104 and 3.065 along x, y and z, and without damping, these give the following. A dash marks a negative permittivity, at which no wave travels. Only the diagonal is used, which is approximate in a crystal of this low symmetry.

| cm⁻¹ | ε xx | ε yy | ε zz | k/2π along x, y, z's fields (cm⁻¹) |
| --- | --- | --- | --- | --- |
| 5.4 | 5.74 | 7.75 | 5.95 | 13 15 13 |
| 10.4 | 5.80 | 7.86 | 6.01 | 25 29 26 |
| 15.4 | 5.94 | 8.10 | 6.19 | 38 44 38 |
| 20.4 | 5.11 | 10.66 | 3.92 | 46 67 40 |
| 25.4 | 6.04 | 8.80 | 5.83 | 62 75 61 |
| 30.4 | 6.39 | 10.82 | 6.05 | 77 100 75 |
| 35.4 | 6.97 | -2.88 | 6.26 | 93 – 89 |
| 40.4 | 8.57 | 6.38 | 6.76 | 118 102 105 |
| 45.4 | 12.38 | 8.24 | 6.99 | 160 130 120 |
| 50.4 | -2.81 | 7.28 | 5.45 | – 136 118 |
| 55.4 | 3.11 | 12.85 | 6.47 | 98 199 141 |
| 60.4 | 5.65 | 4.29 | 7.40 | 144 125 164 |
| 65.4 | 3.92 | 12.44 | 7.67 | 130 231 181 |
| 70.4 | 4.78 | 3.67 | 6.70 | 154 135 182 |
| 75.4 | 5.51 | 81.17 | 8.54 | 177 679 220 |
| 80.4 | 6.34 | 0.40 | 11.27 | 202 51 270 |
| 85.4 | -1.28 | 18.62 | -144.81 | – 369 – |
| 90.4 | 28.14 | -1.04 | 16.56 | 480 – 368 |
| 95.4 | -33.95 | 3.61 | -56.90 | – 181 – |
| 100.4 | 1.69 | 6.51 | 0.51 | 131 256 72 |
| 105.4 | 3.73 | 16.47 | 3.54 | 204 428 198 |
| 110.4 | 5.10 | 9.37 | 5.49 | 249 338 259 |
| 115.4 | 7.13 | -0.90 | 8.29 | 308 – 332 |
| 120.4 | 19.08 | 2.85 | 24.80 | 526 203 600 |
| 125.4 | 0.48 | 6.37 | -1.62 | 86 317 – |
| 130.4 | -42.82 | -7.75 | -34.37 | – – – |
| 135.4 | -1.03 | 5.68 | -5.15 | – 323 – |
| 140.4 | 1.81 | 2.87 | 1.14 | 189 238 150 |
| 145.4 | 2.84 | 4.79 | 2.72 | 245 318 240 |
| 150.4 | 3.60 | 6.95 | 3.95 | 285 397 299 |
| 155.4 | 4.38 | 11.23 | 5.50 | 325 521 364 |
| 160.4 | 5.46 | 33.49 | 9.27 | 375 928 488 |
| 165.4 | 9.71 | -21.65 | -2.70 | 515 – – |
| 170.4 | 8.19 | -8.48 | 1.78 | 488 – 227 |
| 175.4 | 21.40 | -3.33 | 9.09 | 811 – 529 |
| 180.4 | -6.70 | -0.70 | 3.61 | – – 343 |
| 185.4 | -32.81 | -1.05 | -47.86 | – – – |
| 190.4 | -4.21 | -0.24 | -5.16 | – – – |
| 195.4 | -1.62 | 0.28 | -2.03 | – 103 – |
| 200.4 | -0.49 | 0.70 | -0.75 | – 167 – |
| 205.4 | 0.17 | 3.64 | -0.03 | 86 392 – |
| 210.4 | 0.62 | 0.97 | 0.45 | 165 207 141 |
| 215.4 | 0.93 | 1.22 | 0.79 | 208 238 192 |
| 220.4 | 1.18 | 1.39 | 1.06 | 239 260 226 |
| 225.4 | 1.37 | 1.54 | 1.26 | 263 279 253 |
| 230.4 | 1.52 | 1.66 | 1.43 | 284 296 276 |
| 235.4 | 1.65 | 1.76 | 1.57 | 302 312 295 |
| 240.4 | 1.76 | 1.85 | 1.69 | 319 327 313 |
| 245.4 | 1.85 | 1.93 | 1.79 | 334 341 329 |
| 250.4 | 1.93 | 2.00 | 1.88 | 348 354 344 |
| 255.4 | 2.00 | 2.07 | 1.96 | 361 367 358 |

Where some of the whole tensor's principal values are negative and others positive the crystal is hyperbolic, and guides light on cones. These are the ranges over which the number of negative values stays the same, leaving out those narrower than 3 cm⁻¹:

| From (cm⁻¹) | To (cm⁻¹) | Signs |
| --- | --- | --- |
| 76 | 79 | one principal value negative |
| 87 | 91 | one principal value negative |
| 95 | 107 | one principal value negative |
| 112 | 116 | one principal value negative |
| 122 | 126 | one principal value negative |
| 137 | 141 | one principal value negative |
| 169 | 178 | one principal value negative |
| 178 | 181 | two negative |
| 181 | 185 | two negative |
| 185 | 193 | all three negative |
| 193 | 203 | two negative |
| 203 | 206 | one principal value negative |

A flat face binds a surface polariton near where ε rises through −1, and a small sphere resonates where it rises through −2. Taking each axis as if it were isotropic, and leaving out crossings that lie within 1 cm⁻¹ of a mode with strength along that axis:

| Axis | ε = −1 (cm⁻¹) | ε = −2 (cm⁻¹) |
| --- | --- | --- |
| x | 51, 92, 98, 125, 133, 135, 182, 198 | 51, 97, 124, 132, 181, 194 |
| y | 36, 59, 70, 80, 90, 109, 115, 132, 180, 186 | 35, 59, 70, 79, 90, 109, 115, 132, 178, 183 |
| z | 87, 99, 126, 132, 137, 169, 179, 199 | 87, 99, 125, 132, 136, 168, 179, 195 |

With a break of under 0.5 cm⁻¹ taken as none, the widest band in which ε is under −1 is 184.7–197.7 cm⁻¹ along x, 162.6–180.1 cm⁻¹ along y and 184.7–199.1 cm⁻¹ along z. Such a band can end within 1 cm⁻¹ of a mode, and so at a crossing that the table leaves out.

Along y the end at 180.1 cm⁻¹ is only a weak mode's break. With breaks of under 2 cm⁻¹ passed over, as a little damping would close them, the band goes on to 185.6 cm⁻¹.

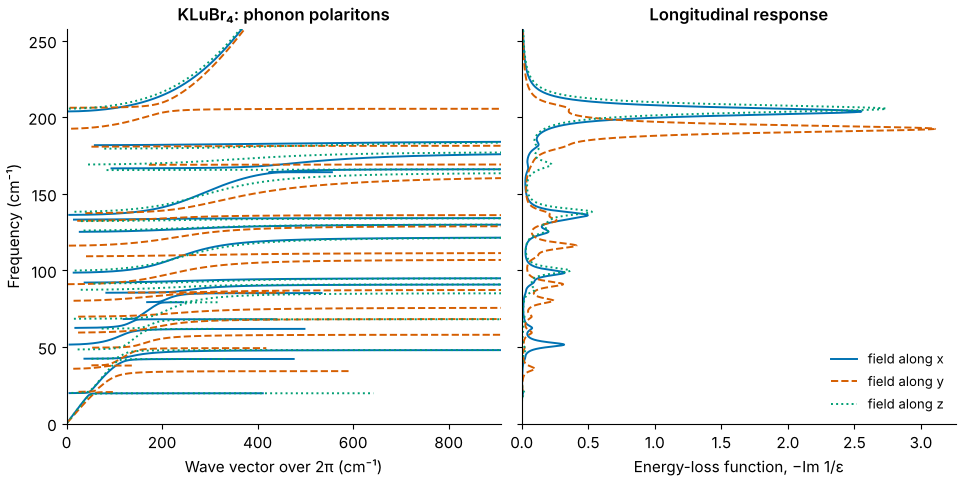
Left: the dispersion of light in polymorph S2 of KLuBr4, without damping, for a field along each Cartesian axis. No wave travels where a curve is missing. Right: the energy-loss function with the assumed widths, which peaks at the longitudinal frequencies.

The widest ranges over which it is hyperbolic without a break, on a grid with steps of 0.04 cm⁻¹, are 169–185, 95–109 and 193–206 cm⁻¹.
